# Surface energies, cleavage and equilibrium shape: USb3Ir2, polymorph F1

USb3Ir2 is treated as an alloy, with no charges.

## Set-up

The slabs are cut from polymorph F1, in its state F1-1, as DFT relaxed it. Miller indices refer to the conventional C2/c cell with a = 9.180, b = 15.926 and c = 7.184 Å, α = 90.0°, β = 90.0° and γ = 90.0°.

A face's energy γ is what it costs to make a unit of its area, found from a slab with two faces: γ = (E_slab − N e_crystal)/2A, where the slab has N atoms and A is the area of one side. It sets which faces a crystal shows, where it cleaves, and how much small particles or thin films pay for their surface.

The many faces and cuts are ranked first in PET-OMat, an open machine-learned potential trained on PBE and PBE+U, with the D3 dispersion correction added. D3 alone treats Ir as Au. The faces tried are the lattice's densest planes and those whose planes of atoms lie furthest apart. Each is cut between every two planes of atoms, through a plane whose atoms can be shared between the two sides, and along the path that breaks the weakest bonds, which needn't be flat. Every slab has the crystal's own composition. The lowest cuts are relaxed with their middle held, first in their own symmetry and then after a random shake of 0.1 Å.

## The ranking in PET-OMat

| Face | Spacing of lattice planes (Å) | Widest empty space between planes of atoms (Å) | Faces of its kind, with their opposites |
| --- | --- | --- | --- |
| (010) | 7.96 | 1.40 | 2 |
| (110) | 7.95 | 1.41 | 4 |
| (001) | 7.18 | 1.28 | 2 |
| (021) | 5.33 | 0.53 | 4 |
| (1 1 −1) | 5.33 | 0.52 | 4 |
| (111) | 5.33 | 0.51 | 4 |
| (130) | 4.60 | 1.12 | 4 |
| (100) | 4.59 | 1.12 | 2 |
| (1 3 −1) | 3.87 | 0.40 | 4 |
| (131) | 3.87 | 0.39 | 4 |

For the cuts that were relaxed the program returned the following, with energies in J/m². Each relaxation has at most 90 steps, and a shake is kept only if it gains over 0.02 J/m² and 4%. A result is rejected if an atom moves over 3 Å, atoms come too close, the slab swells by 2.4 Å or its surface energy falls below −0.03 J/m², which may also drop a real reconstruction. Broken bonds are counted for one surface cell, whose area is given. A bond's cutoff is put in the widest gap among that pair's distances in the crystal, between 1.15 and 1.4 times the shortest, which gives 3.34 Å for Ir–Sb, 3.72 Å for Sb–Sb, 3.82 Å for Ir–U, 4.16 Å for Sb–U and 4.58 Å for U–U.

| Face | Atoms | Area (Å²) | Like sides | Broken bonds | Largest move (Å) | As cut | Relaxed | Shaken |
| --- | --- | --- | --- | --- | --- | --- | --- | --- |
| (130) | 72 | 114.3 | yes | 12 Sb–U, 20 Sb–Sb, 12 Ir–Sb, 4 Ir–U | 0.90 | 1.912 | 1.344 | 1.344 |
| (100) | 72 | 114.4 | yes | 20 Sb–Sb, 12 Sb–U, 12 Ir–Sb, 4 Ir–U | 0.90 | 1.930 | 1.356 | 1.356 |
| (010) | 48 | 65.9 | yes | 4 Ir–Sb, 8 Sb–Sb, 8 Sb–U, 2 Ir–U | 1.17 | 1.611 | 1.479 | 1.370 |
| (110) | 48 | 66.0 | yes | 4 Ir–Sb, 8 Sb–U, 8 Sb–Sb, 2 Ir–U | 1.18 | 1.622 | 1.481 | 1.375 |
| (010) | 48 | 65.9 | no | 10 Sb–U, 2 Ir–U, 6 Ir–Sb, 8 Sb–Sb | 2.52 | 1.807 | 1.381 | 1.381 |
| (010) | 48 | 65.9 | no | 9 Sb–U, 9 Sb–Sb, 5 Ir–Sb, 2 Ir–U | 1.14 | 1.736 | 1.382 | 1.382 |
| (110) | 48 | 66.0 | no | 5 Ir–Sb, 9 Sb–U, 9 Sb–Sb, 2 Ir–U | 1.10 | 1.750 | 1.383 | 1.383 |
| (010) | 48 | 65.9 | no | 5 Ir–Sb, 9 Sb–Sb, 9 Sb–U, 2 Ir–U | 1.14 | 1.736 | 1.383 | 1.383 |
| (110) | 48 | 66.0 | no | 9 Sb–Sb, 5 Ir–Sb, 9 Sb–U, 2 Ir–U | 1.10 | 1.749 | 1.383 | 1.383 |
| (110) | 48 | 66.0 | no | 9 Sb–U, 5 Ir–Sb, 9 Sb–Sb, 2 Ir–U | 1.52 | 1.752 | 1.415 | 1.415 |
| (021) | 144 | 196.9 | no | 21 Sb–U, 19 Sb–Sb, 17 Ir–Sb, 12 Ir–U, 2 U–U | 1.23 | 1.773 | 1.429 | 1.429 |
| (021) | 144 | 196.9 | no | 19 Sb–Sb, 17 Ir–Sb, 21 Sb–U, 12 Ir–U, 2 U–U | 1.28 | 1.775 | 1.433 | 1.433 |
| (1 1 −1) | 144 | 197.0 | no | 21 Sb–U, 17 Ir–Sb, 19 Sb–Sb, 12 Ir–U, 2 U–U | 1.27 | 1.785 | 1.434 | 1.434 |
| (111) | 144 | 197.0 | no | 17 Ir–Sb, 21 Sb–U, 19 Sb–Sb, 12 Ir–U, 2 U–U | 1.22 | 1.782 | 1.435 | 1.435 |
| (1 1 −1) | 144 | 197.0 | no | 21 Sb–U, 19 Sb–Sb, 17 Ir–Sb, 12 Ir–U, 2 U–U | 1.34 | 1.783 | 1.436 | 1.436 |
| (111) | 144 | 197.0 | no | 21 Sb–U, 17 Ir–Sb, 19 Sb–Sb, 12 Ir–U, 2 U–U | 1.24 | 1.783 | 1.436 | 1.436 |
| (021) | 72 | 98.5 | no | 8 Ir–Sb, 11 Sb–U, 9 Sb–Sb, 6 Ir–U, 1 U–U | 0.70 | 1.756 | 1.450 | 1.450 |
| (021) | 72 | 98.5 | no | 9 Sb–Sb, 8 Ir–Sb, 11 Sb–U, 6 Ir–U, 1 U–U | 0.72 | 1.757 | 1.454 | 1.454 |
| (111) | 72 | 98.5 | no | 11 Sb–U, 9 Sb–Sb, 8 Ir–Sb, 6 Ir–U, 1 U–U | 0.72 | 1.765 | 1.455 | 1.455 |
| (1 1 −1) | 72 | 98.5 | no | 8 Ir–Sb, 9 Sb–Sb, 11 Sb–U, 6 Ir–U, 1 U–U | 0.75 | 1.767 | 1.456 | 1.456 |
| (111) | 72 | 98.5 | no | 11 Sb–U, 8 Ir–Sb, 9 Sb–Sb, 6 Ir–U, 1 U–U | 0.70 | 1.765 | 1.456 | 1.456 |
| (1 1 −1) | 72 | 98.5 | no | 11 Sb–U, 9 Sb–Sb, 8 Ir–Sb, 6 Ir–U, 1 U–U | 0.75 | 1.765 | 1.457 | 1.457 |
| (131) | 144 | 271.3 | no | 18 Ir–U, 2 U–U, 30 Sb–U, 24 Ir–Sb, 26 Sb–Sb | 1.79 | 1.921 | 1.482 | 1.482 |
| (131) | 72 | 135.7 | no | 11 Ir–Sb, 16 Sb–U, 14 Sb–Sb, 9 Ir–U, 1 U–U | 1.22 | 1.850 | 1.486 | 1.486 |
| (131) | 72 | 135.7 | no | 16 Sb–U, 11 Ir–Sb, 14 Sb–Sb, 9 Ir–U, 1 U–U | 1.21 | 1.848 | 1.486 | 1.486 |
| (131) | 72 | 135.7 | no | 16 Sb–U, 14 Sb–Sb, 11 Ir–Sb, 9 Ir–U, 1 U–U | 1.27 | 1.864 | 1.487 | 1.487 |
| (131) | 72 | 135.7 | no | 16 Sb–U, 11 Ir–Sb, 14 Sb–Sb, 9 Ir–U, 1 U–U | 1.26 | 1.863 | 1.488 | 1.488 |
| (131) | 72 | 135.7 | no | 17 Sb–U, 10 Ir–Sb, 17 Sb–Sb, 9 Ir–U, 1 U–U | 1.31 | 1.866 | 1.492 | 1.492 |
| (1 3 −1) | 72 | 135.6 | no | 16 Sb–U, 14 Sb–Sb, 11 Ir–Sb, 9 Ir–U, 1 U–U | 0.98 | 1.908 | 1.504 | 1.504 |
| (1 3 −1) | 72 | 135.6 | no | 11 Ir–Sb, 14 Sb–Sb, 16 Sb–U, 9 Ir–U, 1 U–U | 0.98 | 1.908 | 1.507 | 1.507 |
| (1 3 −1) | 72 | 135.6 | no | 11 Ir–Sb, 16 Sb–U, 14 Sb–Sb, 9 Ir–U, 1 U–U | 1.04 | 1.924 | 1.508 | 1.508 |
| (100) | 72 | 114.4 | no | 16 Sb–U, 8 Ir–Sb, 12 Sb–Sb, 6 Ir–U | 1.12 | 1.860 | 1.521 | 1.521 |
| (130) | 72 | 114.3 | no | 16 Sb–U, 8 Ir–Sb, 12 Sb–Sb, 6 Ir–U | 1.12 | 1.867 | 1.523 | 1.523 |
| (1 3 −1) | 72 | 135.6 | no | 10 Ir–Sb, 17 Sb–Sb, 15 Sb–U, 9 Ir–U, 1 U–U | 0.80 | 1.865 | 1.528 | 1.528 |
| (130) | 72 | 114.3 | no | 8 Ir–Sb, 12 Sb–Sb, 16 Sb–U, 6 Ir–U | 1.05 | 1.868 | 1.532 | 1.526 |
| (100) | 72 | 114.4 | no | 8 Ir–Sb, 16 Sb–U, 12 Sb–Sb, 6 Ir–U | 0.68 | 1.863 | 1.538 | 1.538 |
| (100) | 72 | 114.4 | no | 15 Sb–U, 9 Ir–Sb, 13 Sb–Sb, 6 Ir–U | 1.29 | 1.898 | 1.539 | 1.539 |
| (130) | 72 | 114.3 | no | 13 Sb–Sb, 9 Ir–Sb, 15 Sb–U, 6 Ir–U | 1.30 | 1.898 | 1.540 | 1.540 |
| (100) | 72 | 114.4 | no | 15 Sb–U, 9 Ir–Sb, 13 Sb–Sb, 6 Ir–U | 1.28 | 1.895 | 1.540 | 1.540 |
| (130) | 72 | 114.3 | no | 15 Sb–U, 13 Sb–Sb, 9 Ir–Sb, 6 Ir–U | 1.26 | 1.896 | 1.541 | 1.541 |
| (111) | 144 | 197.0 | yes | 26 Sb–U, 18 Ir–U, 2 U–U, 18 Sb–Sb, 16 Ir–Sb | 0.96 | 2.110 | 1.561 | 1.561 |
| (1 1 −1) | 144 | 197.0 | yes | 26 Sb–U, 18 Ir–U, 2 U–U, 16 Ir–Sb, 18 Sb–Sb | 0.91 | 2.111 | 1.562 | 1.562 |
| (021) | 144 | 196.9 | yes | 18 Ir–U, 2 U–U, 26 Sb–U, 16 Ir–Sb, 18 Sb–Sb | 0.97 | 2.127 | 1.563 | 1.563 |
| (1 3 −1) | 144 | 271.3 | yes | 18 Ir–U, 2 U–U, 34 Sb–U, 26 Sb–Sb, 24 Ir–Sb | 1.49 | 2.018 | 1.578 (cut to 40 steps, as more were rejected) | rejected |
| (001) | 48 | 73.1 | no | 5 Ir–U, 1 U–U, 9 Sb–U, 9 Sb–Sb, 6 Ir–Sb | 1.14 | 1.962 | 1.624 | 1.624 |
| (001) | 48 | 73.1 | no | 9 Sb–U, 9 Sb–Sb, 6 Ir–Sb, 5 Ir–U, 1 U–U | 1.13 | 1.965 | 1.627 | 1.627 |
| (001) | 96 | 146.2 | yes | 10 Ir–U, 2 U–U, 18 Sb–U, 18 Sb–Sb, 12 Ir–Sb | 1.12 | 1.964 | 1.663 | 1.663 |
| (001) | 96 | 146.2 | no | 15 Sb–Sb, 15 Sb–U, 15 Ir–Sb, 10 Ir–U, 2 U–U | 2.06 | 2.040 | 1.708 | 1.705 |
| (010) | 48 | 65.9 | yes | 10 Sb–U, 6 Ir–U, 2 U–U, 4 Ir–Sb, 6 Sb–Sb | 1.10 | 2.236 | 1.728 | 1.728 |

A face's best cut is its lowest, though a tie within 5% goes to one with like sides, and then to the one with fewest atoms. The whole ranking took 7 minutes on a machine with 16 CPU cores.

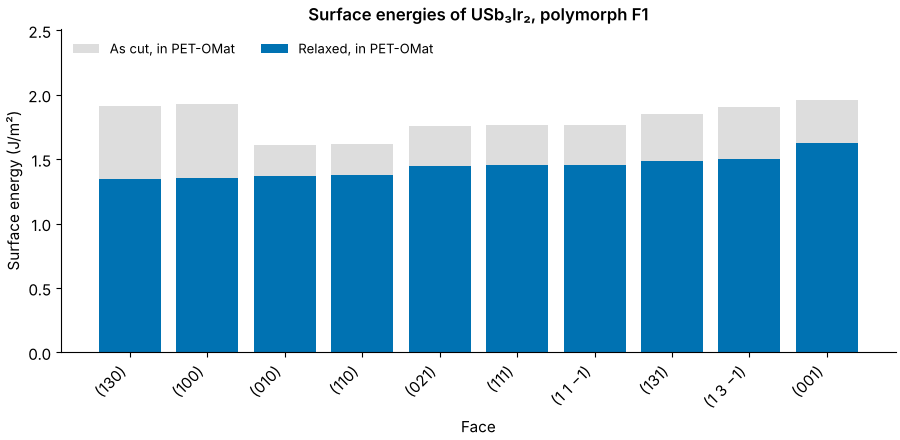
The energy of each face's best cut, before and after relaxing in PET-OMat.

## The equilibrium shape

By Wulff's construction, the shape of least surface energy for its volume has each face at a distance from the centre in proportion to its γ. A face whose plane lies outside the others' doesn't appear. Where a slab's sides differ, both get their mean energy.

| Face | γ (J/m²) | Share of the area |
| --- | --- | --- |
| (130) | 1.344 | 16% |
| (100) | 1.356 | 9% |
| (010) | 1.370 | 6% |
| (110) | 1.375 | 13% |
| (021) | 1.450 | 14% |
| (111) | 1.455 | 15% |
| (1 1 −1) | 1.456 | 16% |
| (131) | 1.486 | 4% |
| (1 3 −1) | 1.504 | 3% |
| (001) | 1.624 | 3% |

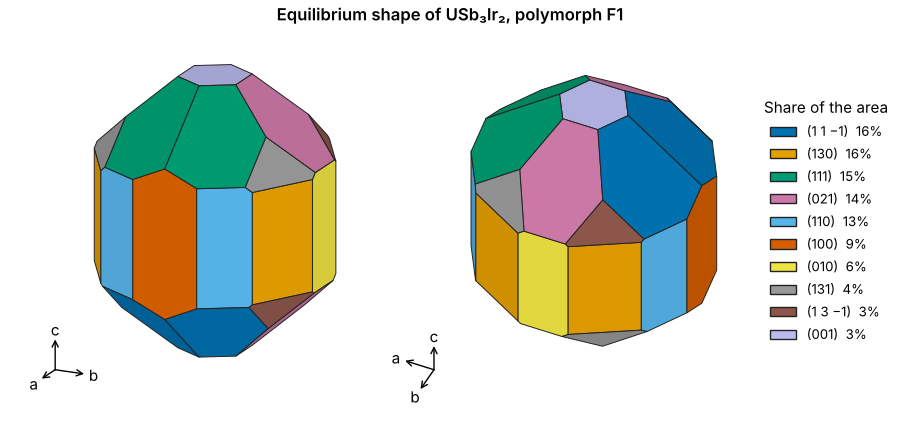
The equilibrium shape by Wulff's construction from PET-OMat's surface energies, seen from two directions. Faces that symmetry makes equal share a colour with their opposites, and the arrows are the cell's edges.

The mean over the area is Σ share × γ = 1.422 J/m², and the faces' spread about it is 4% of that. With the distances in units of γ, the shape has an area of 28.85 and a volume of 13.67, so its shape factor A/V^(2/3) is 5.05, against (36π)^(1/3) = 4.84 for a sphere. The crystal has 21.88 Å³ an atom, so a particle whose volume is that of a cube of side L has a surface energy per atom of 88.72 meV/Å² × 5.05 × 21.88 Å³/L, which is 196 meV for 5 nm, 49 meV for 20 nm and 10 meV for 100 nm.

## The slabs' thickness

Low cuts are relaxed again in PET-OMat, and then with more repeats and a deeper skin of free atoms. They aren't shaken, so they can lie above the ranking's values. It returned:

| Face | Atoms | Thickness (Å) | Energy (eV) | Crystal's energy per atom (eV) | γ (J/m²) |
| --- | --- | --- | --- | --- | --- |
| (130) | 72 | 13.76 | −546.7864 | −7.860584 | 1.3443 |
| (130) | 96 | 18.35 | −735.8820 | −7.860584 | 1.3133 |
| (110) | 48 | 14.50 | −365.1238 | −7.860994 | 1.4806 |
| (110) | 72 | 22.45 | −553.9314 | −7.860994 | 1.4632 |
| (110) | 96 | 30.40 | −743.5697 | −7.860994 | 1.3450 |
| (010) | 48 | 14.53 | −365.1350 | −7.860704 | 1.4794 |
| (010) | 72 | 22.49 | −554.9048 | −7.860704 | 1.3442 |
| (010) | 96 | 30.46 | −743.6242 | −7.860704 | 1.3366 |

## Result

No slab was finished in DFT. In PET-OMat the lowest face is (130) at 1.34 J/m². Its cut breaks 12 Sb–U bonds, 20 Sb–Sb bonds, 12 Ir–Sb bonds and 4 Ir–U bonds in each surface cell. Making two such faces takes 2γ = 2.69 J/m², or 168 meV/Å². In PET-OMat the 10 faces run from 1.34 to 1.62 J/m².

By PET-OMat's energies the equilibrium crystal has the most area on (1 1 −1) (16% of its area), (130) (16%) and (111) (15%), with a mean of 1.42 J/m².

## Limits

The faces are clean, in vacuum and at 0 K, and have the crystal's own composition. A rearrangement that one shake missed, a reconstruction in a larger cell, another termination or adsorbed molecules could lower them. (010) has no DFT value, since its run didn't finish. (110) has no DFT value, since its run didn't finish. PET-OMat's values have no error bar, and it has no explicit spins, though this crystal is a magnet. Spin–orbit coupling is left out, though it is strong in Ir and U.
